# The vibrations of KLuBr4

The nominal charges in KLuBr4 are K +1, Lu +3 and Br -1. These are the harmonic vibrations of its low states, in a learned interatomic potential.

## S1, at 0.0 meV/atom

Harmonic phonons, in a supercell of 72 atoms: the mean frequency is 2.99 THz and the highest 6.15 THz.
This small supercell only interpolates most wave vectors, so imaginary modes in it are weak evidence of instability. They came out at q = (0, 0.5, 0.5), 0.45i THz (its cell is too large to follow); q = (0, 0, 0.5), 0.39i THz (its cell is too large to follow); q = (0, 0.5, 0), 0.34i THz (its cell is too large to follow).
On the mesh, 0.2% of the modes came out below 0.3i THz. Imaginary modes count as real in what follows.
The zero-point energy is 18.6 meV/atom. The vibrational free energy is -70.6 meV/atom at 300 K and -470.1 at 900 K, with entropies of 5.81 and 9.07 k per atom.

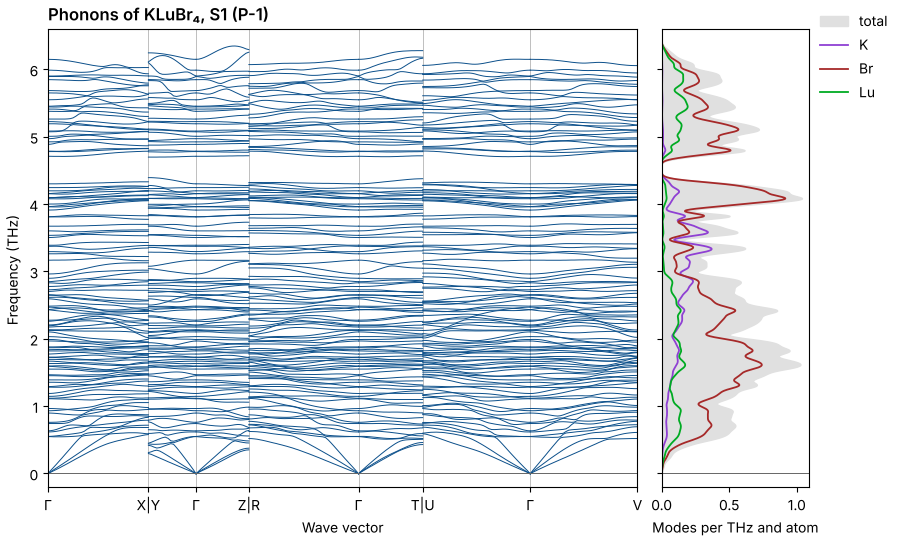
The phonon dispersion of S1, the lowest state, and its density of states by element, from finite displacements in a supercell of 576 atoms in the learned potential, with no splitting of longitudinal and transverse optical modes at Γ. No branch is imaginary. The search's smaller supercell had given 0.45i THz at q = (0, 0.5, 0.5), which this one doesn't bear out. The top tenth of the frequency range, which ends near 6.4 THz, is 61% Br and 38% Lu by kinetic energy, and the lowest 15% of the modes are 69% Br and 23% Lu.

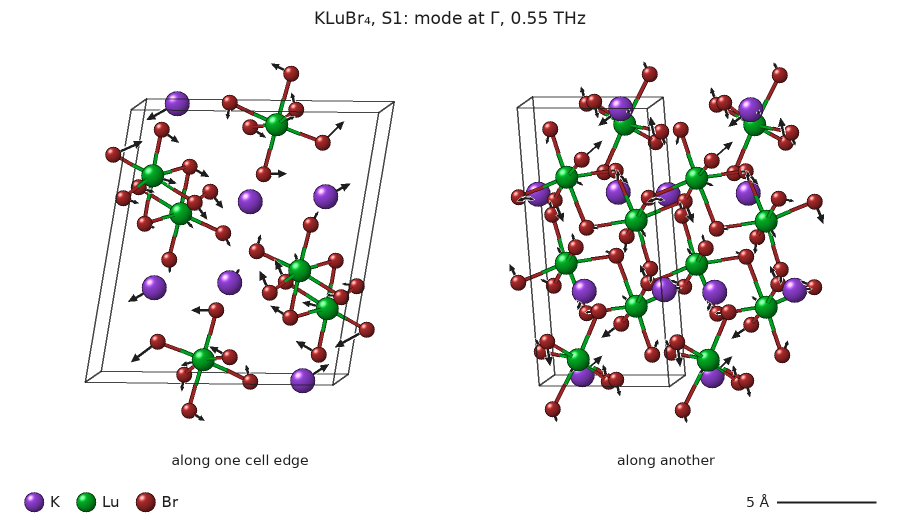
The lowest optical mode at Γ, in S1: 0.55 THz (18 cm⁻¹). By kinetic energy it is 71% Br and 20% Lu. The arrows give the atoms' displacements, much enlarged and seen along two edges of the cell. Those under 15% of the largest are left out.

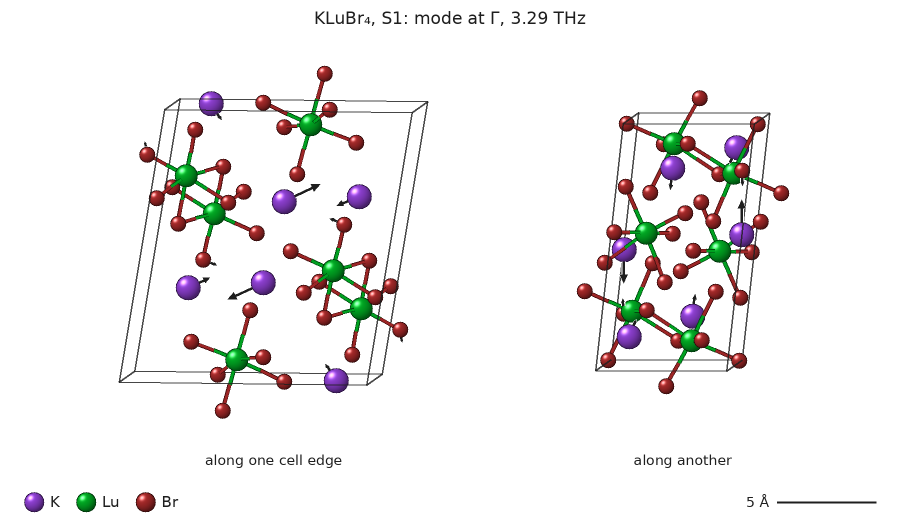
The mode at Γ in which K carries most of the motion, in S1: 3.29 THz (110 cm⁻¹). By kinetic energy it is 73% K and 25% Br. The arrows give the atoms' displacements, much enlarged and seen along two edges of the cell. Those under 15% of the largest are left out.

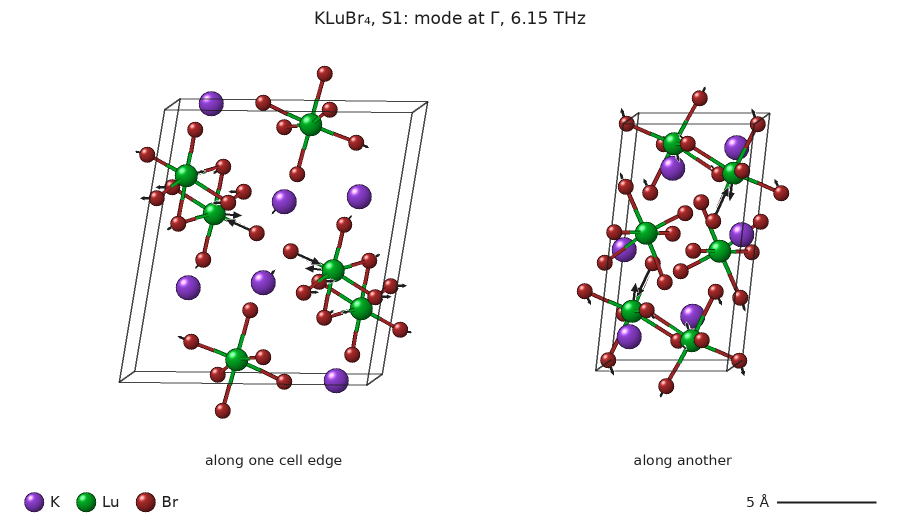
The highest mode at Γ, in S1: 6.15 THz (205 cm⁻¹). By kinetic energy it is 58% Br and 41% Lu. The arrows give the atoms' displacements, much enlarged and seen along two edges of the cell. Those under 15% of the largest are left out.

## S2, at +0.1 meV/atom

Harmonic phonons, in a supercell of 48 atoms: the mean frequency is 2.95 THz and the highest 6.28 THz.
At Γ, in THz: 0.00 0.00 0.00 0.57 0.58 0.66 0.81 0.98 1.08 1.09 1.19 1.23 1.23 1.35 1.40 1.54 1.56 1.64 1.67 1.68 1.75 1.81 1.83 1.94 1.99 2.01 2.15 2.19 2.20 2.29 2.32 2.35 2.51 2.52 2.53 2.63 2.64 2.71 2.79 2.84 2.89 3.05 3.26 3.27 3.40 3.47 3.72 3.82 3.92 3.95 3.97 4.02 4.06 4.13 4.17 4.30 4.79 4.80 4.92 4.97 5.01 5.11 5.20 5.23 5.40 5.46 5.50 5.54 5.61 5.89 5.99 6.28
This small supercell only interpolates most wave vectors, so imaginary modes in it are weak evidence of instability. They came out at q = (0, 0.5, 0.5), 0.73i THz; q = (0, 0.5, 0), 0.50i THz; q = (0.5, 0, 0), 0.48i THz; q = (0.5, 0, 0.5), 0.40i THz.
On the mesh, 1.2% of the modes came out below 0.3i THz. Imaginary modes count as real in what follows.
The zero-point energy is 18.4 meV/atom. The vibrational free energy is -72.4 meV/atom at 300 K and -475.2 at 900 K, with entropies of 5.87 and 9.14 k per atom.

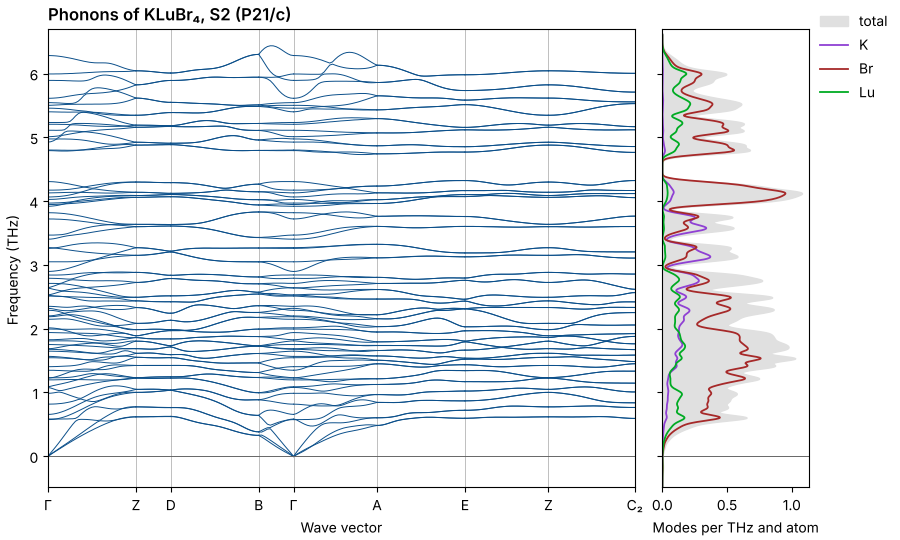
The phonon dispersion of S2, at +0.1 meV/atom, and its density of states by element, from finite displacements in a supercell of 768 atoms in the learned potential, with no splitting of longitudinal and transverse optical modes at Γ. No branch is imaginary. The search's smaller supercell had given 0.73i THz at q = (0, 0.5, 0.5), which this one doesn't bear out. The top tenth of the frequency range, which ends near 6.4 THz, is 61% Br and 38% Lu by kinetic energy, and the lowest 15% of the modes are 71% Br and 22% Lu.

## S3, at +0.3 meV/atom

Harmonic phonons, in a supercell of 96 atoms: the mean frequency is 3.00 THz and the highest 6.26 THz.
This small supercell only interpolates most wave vectors, so imaginary modes in it are weak evidence of instability. They came out at q = (0, 0.5, 0.5), 0.57i THz (its cell is too large to follow); q = (0, 0.5, 0), 0.55i THz (its cell is too large to follow); q = (0, 0, 0.5), 0.40i THz (its cell is too large to follow).
On the mesh, 0.6% of the modes came out below 0.3i THz. Imaginary modes count as real in what follows.
The zero-point energy is 18.7 meV/atom. The vibrational free energy is -69.9 meV/atom at 300 K and -468.0 at 900 K, with entropies of 5.78 and 9.04 k per atom.

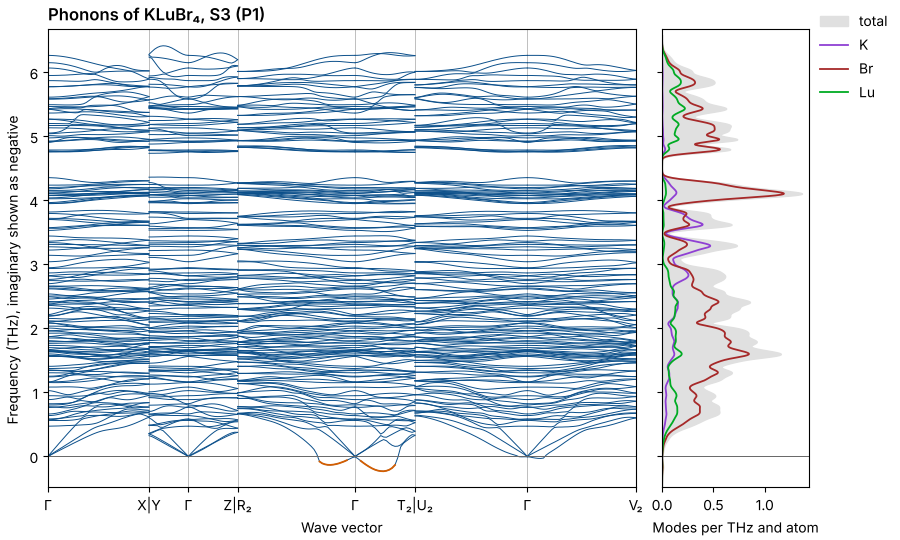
The phonon dispersion of S3, at +0.3 meV/atom, and its density of states by element, from finite displacements in a supercell of 768 atoms in the learned potential, with no splitting of longitudinal and transverse optical modes at Γ. A branch dips to 0.23i THz, but only where it is interpolated: at the wave vectors that the supercell holds, none is imaginary. The search's smaller supercell had given 0.57i THz at q = (0, 0.5, 0.5), which this one doesn't bear out. The top tenth of the frequency range, which ends near 6.4 THz, is 61% Br and 38% Lu by kinetic energy, and the lowest 15% of the modes are 68% Br and 24% Lu.
